# The vibrations of LiGaPdI4

The nominal charges in LiGaPdI4 are Li +1, Ga +1, Pd +2 and I -1. These are the harmonic vibrations of its low states, in a learned interatomic potential.

## S1, at 0.0 meV/atom

Harmonic phonons, in a supercell of 56 atoms: the mean frequency is 3.50 THz and the highest 7.89 THz.
At the few wave vectors tested for instability, no mode lies below 0.3i THz.
The zero-point energy is 21.7 meV/atom. The vibrational free energy is -58.4 meV/atom at 300 K and -434.4 at 900 K, with entropies of 5.36 and 8.61 k per atom.

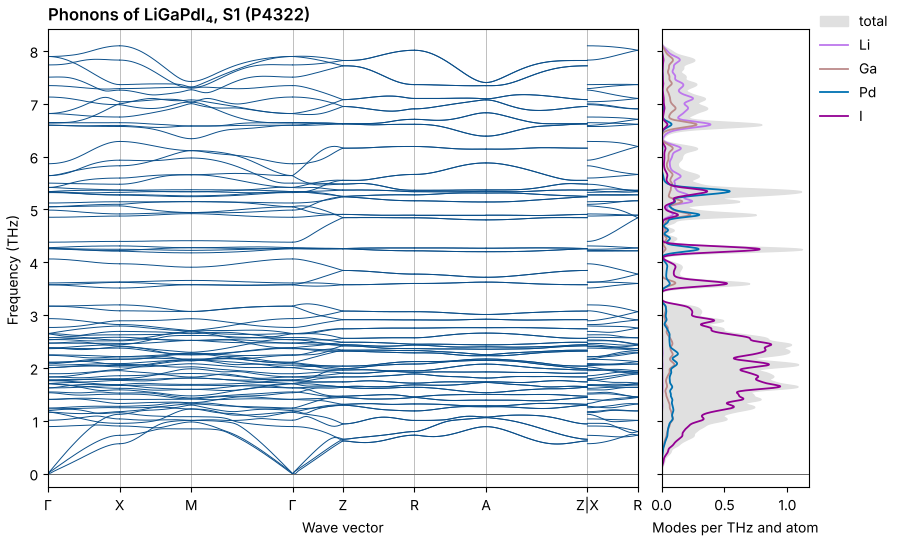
The phonon dispersion of S1, the lowest state, and its density of states by element, from finite displacements in a supercell of 224 atoms in the learned potential, with no splitting of longitudinal and transverse optical modes at Γ. No branch is imaginary. The top tenth of the frequency range, which ends near 8.1 THz, is 58% Li and 32% Ga by kinetic energy, and the lowest 15% of the modes are 72% I.

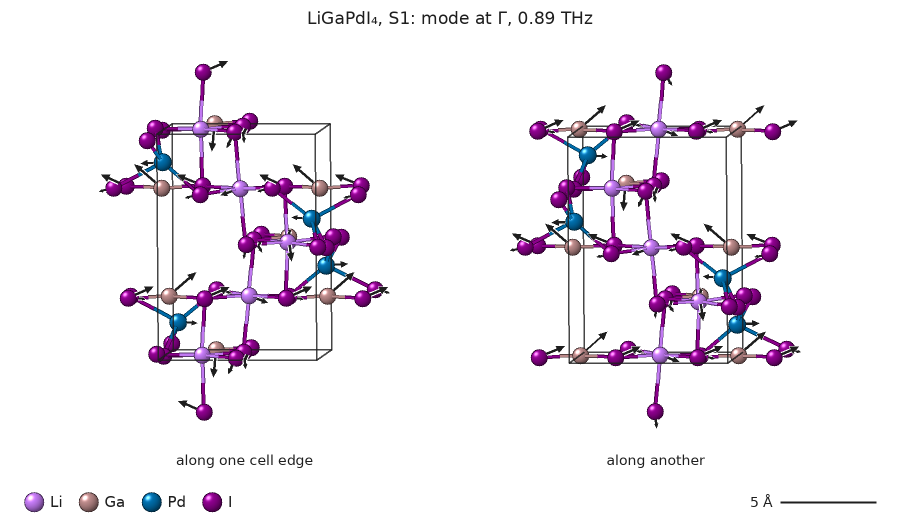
The lowest optical mode at Γ, in S1: 0.89 THz (30 cm⁻¹). By kinetic energy it is 57% I, 26% Ga and 16% Pd. The arrows give the atoms' displacements, much enlarged and seen along two edges of the cell. Those under 15% of the largest are left out.

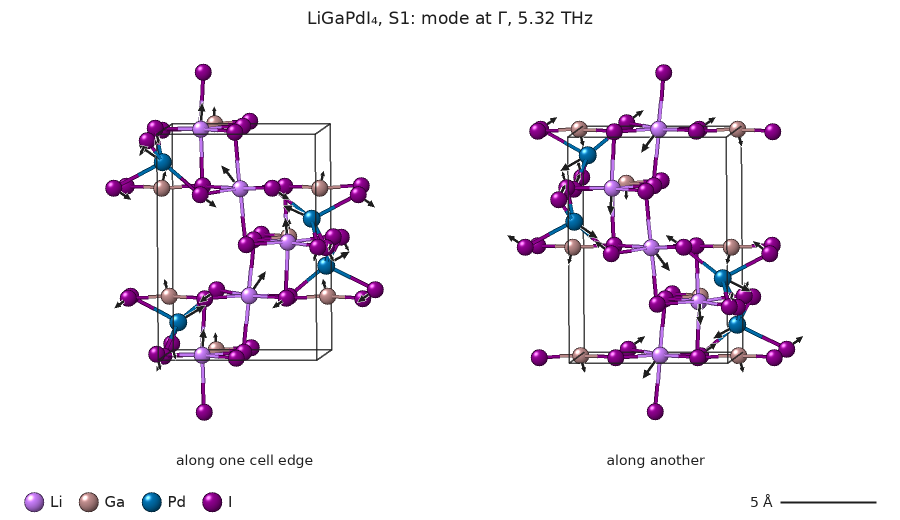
The mode at Γ in which Pd carries most of the motion, in S1: 5.32 THz (177 cm⁻¹). By kinetic energy it is 59% Pd and 34% I. The arrows give the atoms' displacements, much enlarged and seen along two edges of the cell. Those under 15% of the largest are left out.

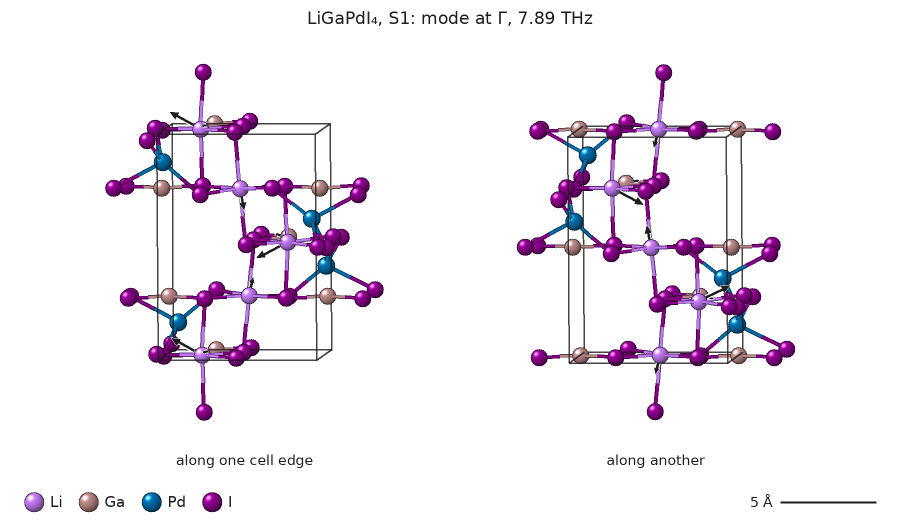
The highest mode at Γ, in S1: 7.89 THz (263 cm⁻¹). By kinetic energy it is 62% Li and 31% Ga. The arrows give the atoms' displacements, much enlarged and seen along two edges of the cell. Those under 15% of the largest are left out.

## S7, at +7.2 meV/atom

Harmonic phonons, in a supercell of 56 atoms: the mean frequency is 3.48 THz and the highest 8.16 THz.
At the few wave vectors tested for instability, no mode lies below 0.3i THz.
The zero-point energy is 21.6 meV/atom. The vibrational free energy is -59.4 meV/atom at 300 K and -437.4 at 900 K, with entropies of 5.40 and 8.65 k per atom.

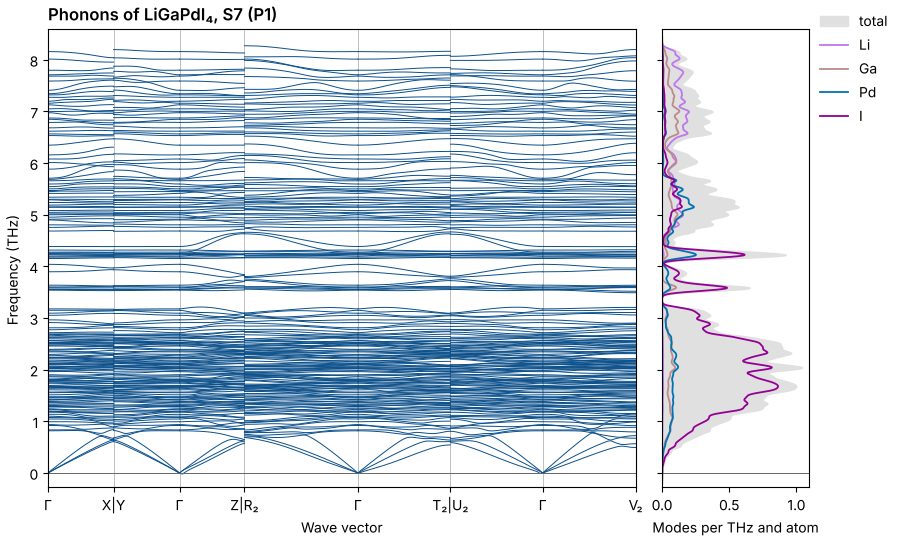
The phonon dispersion of S7, at +7.2 meV/atom, and its density of states by element, from finite displacements in a supercell of 448 atoms in the learned potential, with no splitting of longitudinal and transverse optical modes at Γ. No branch is imaginary by more than 0.1i THz. The top tenth of the frequency range, which ends near 8.3 THz, is 68% Li and 25% Ga by kinetic energy, and the lowest 15% of the modes are 74% I.

## S16, at +9.3 meV/atom

Harmonic phonons, in a supercell of 42 atoms: the mean frequency is 3.55 THz and the highest 8.17 THz.
At Γ, in THz: 0.00 0.00 0.00 1.22 1.47 1.49 1.63 1.69 1.71 1.81 1.82 1.91 1.93 2.04 2.22 2.26 2.30 2.32 2.53 2.53 2.74 3.04 3.45 3.50 4.16 4.20 4.25 4.25 4.37 4.51 4.96 5.07 5.27 5.35 5.89 5.94 6.29 6.33 6.88 7.23 7.94 8.14
At the few wave vectors tested for instability, no mode lies below 0.3i THz.
The zero-point energy is 22.0 meV/atom. The vibrational free energy is -57.2 meV/atom at 300 K and -431.0 at 900 K, with entropies of 5.32 and 8.57 k per atom.

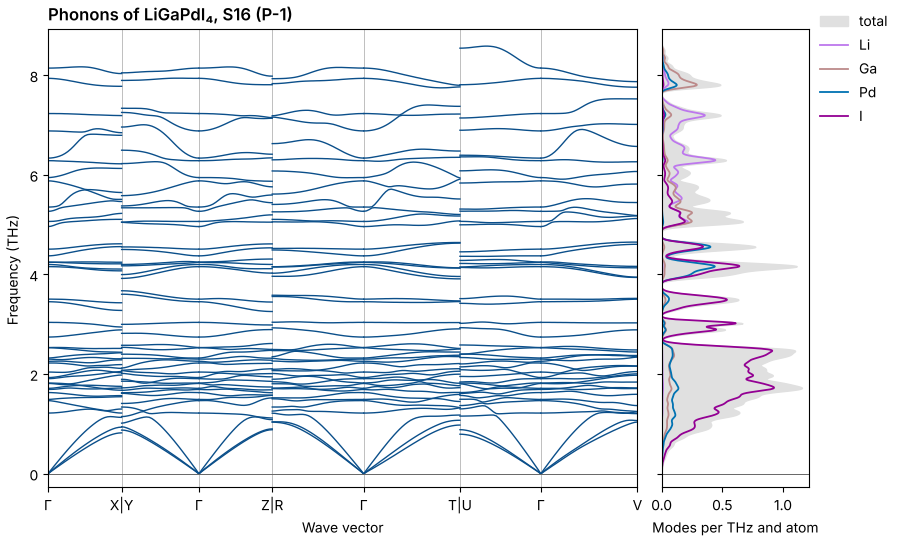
The phonon dispersion of S16, at +9.3 meV/atom, and its density of states by element, from finite displacements in a supercell of 896 atoms in the learned potential, with no splitting of longitudinal and transverse optical modes at Γ. No branch is imaginary. The top tenth of the frequency range, which ends near 8.6 THz, is 60% Ga and 23% Pd by kinetic energy, and the lowest 15% of the modes are 73% I and 17% Pd.
